# Polymorphs under pressure: CrGaS3O12, polymorph F1

DFT here is VASP in r²SCAN+rVV10.

The nominal charges in CrGaS3O12 are Cr +3, Ga +3, S +6 and O -2.

## The polymorphs of CrGaS3O12 under pressure

Pressure favours the denser polymorph, since its free energy rises at a rate equal to its volume. All are counted from F1, which has the lowest free energy at 300 K among those calculated in DFT, though it need not have the lowest static energy. To first order, one that lies ΔF above it and differs in volume by ΔV overtakes it at P = −ΔF/ΔV, where one GPa times one Å³ is 6.2415 meV. The static energy ΔE gives a second estimate, without vibrations or the orderings' entropy.

No new runs are needed for this. A static energy is that of the polymorph's lowest state, as it was relaxed for the ranking in r²SCAN+rVV10 without a U and with spins started parallel, with no spin–orbit coupling, and a volume is the mean over its states by their shares at 300 K. The free energies are those of the polymorphs' ranking, which adds the learned potential's harmonic vibrations and the orderings' entropy to DFT's energies. A relaxation settles a volume only roughly, so a ΔV within a chosen 0.5%, here 0.06 Å³/atom, is taken to leave the crossing unresolved.

| polymorph | volume (Å³/atom) | ΔV (Å³/atom) | ΔF at 300 K (meV/atom) | static ΔE (meV/atom) | crossing at 300 K (GPa) | static crossing (GPa) |
| --- | --- | --- | --- | --- | --- | --- |
| F1 | 12.076 | 0.000 | 0.00 | 0.00 | — | — |
| S12 | 12.130 | +0.054 | +31.64 | +31.91 | unresolved | unresolved |

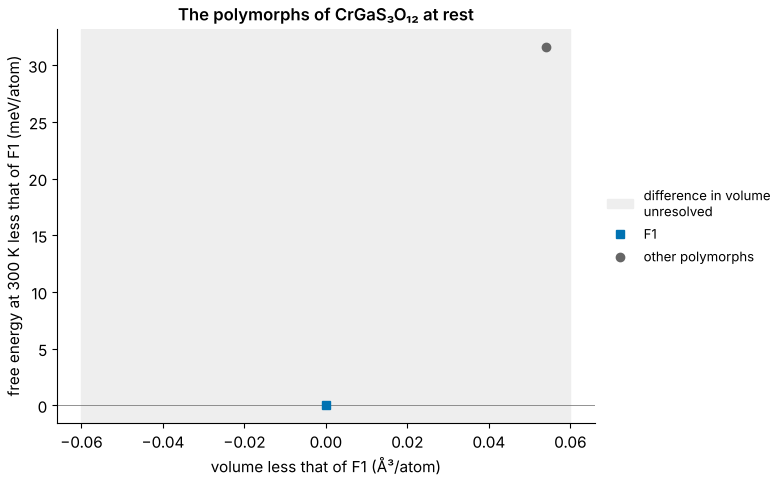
Each polymorph's free energy at 300 K against its static volume, both counted from those of F1. Pressure favours the points to the left.

First order neglects that two polymorphs may compress differently, so it holds only at a pressure that is small beside the bulk modulus. That of F1's main ordering is 67.4 GPa, and the order is followed to a fifth of it, 13.5 GPa. No polymorph that is more than 0.5% denser overtakes F1 at 300 K up to 13.5 GPa.

### How far to trust it

The thermal terms are the learned potential's and harmonic, which is poor for a polymorph with soft modes, and nothing here measures their error. The volumes are static ones at rest, so thermal expansion is left out. Only polymorphs that were calculated in DFT are compared, so a denser one that is high at rest would be missed, and so would decomposition into other compounds. The first-order comparison has no U, whose effect on that order wasn't calculated.
